# The search for the structures of Ce2CuSi3S9F

The nominal charges in Ce2CuSi3S9F are Ce +3, Cu +1, Si +4, S -2 and F -1. A search relaxed 33581 starts, in cells of up to 64 atoms, and found 3710 distinct states, numbered from the lowest. These energies come from a learned interatomic potential, not from DFT, and are for static structures at zero pressure. They are in meV per atom above the lowest state. A structure is given by its space group, its conventional cell in Å and degrees, and one atom of each site, with its Wyckoff position and fractional coordinates. Wave vectors and meshes refer to the primitive cell that was calculated, which isn't always the one printed. An atom's neighbours are those within 1.2 times the distance of its nearest, with each distance scaled by the two atoms' covalent radii, and any within the sum of those radii.

## The course of the search

Of the states, 28 lie within 5 meV/atom of the lowest, 156 within 10, 688 within 25, 1676 within 50 and 2758 within 100. After the first search, 3 more lineages each began from starts of their own, and then all were merged. Before the merger the first search ended at +4.1 meV/atom, and the others at 0.0, +3.6 and +10.4. No start reached the lowest state directly: it came from changing or reordering another, so a lower state may well exist. Within 50 meV/atom of it, starts reached 1671 states, 1223 of them only once and 93 twice. By the Chao1 estimate about 7950 more in that range were missed.

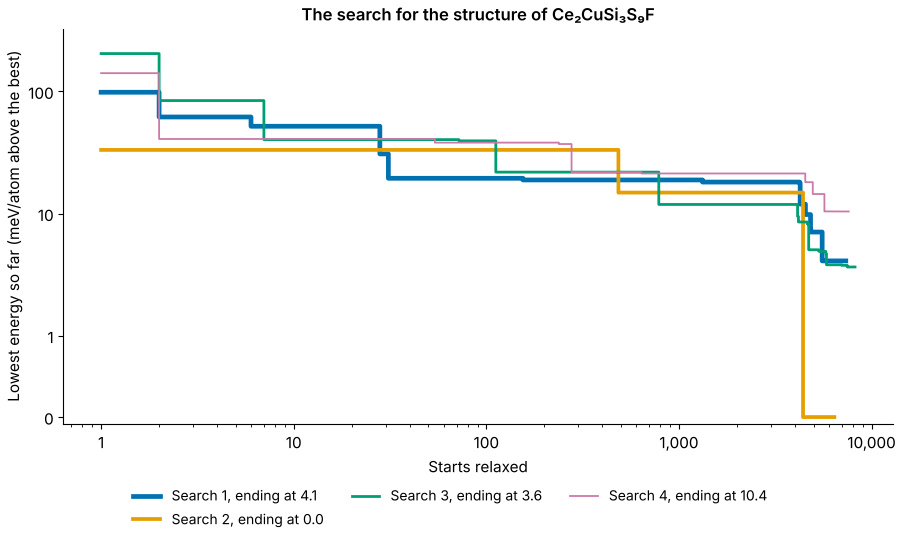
The lowest energy against the number of starts in 4 independent searches, which ended at 4.1, 0.0, 3.6 and 10.4 meV/atom above the lowest state. They were then merged, and 3,960 more starts, not shown, found nothing lower. The energy axis is linear up to 1 meV/atom and logarithmic above.

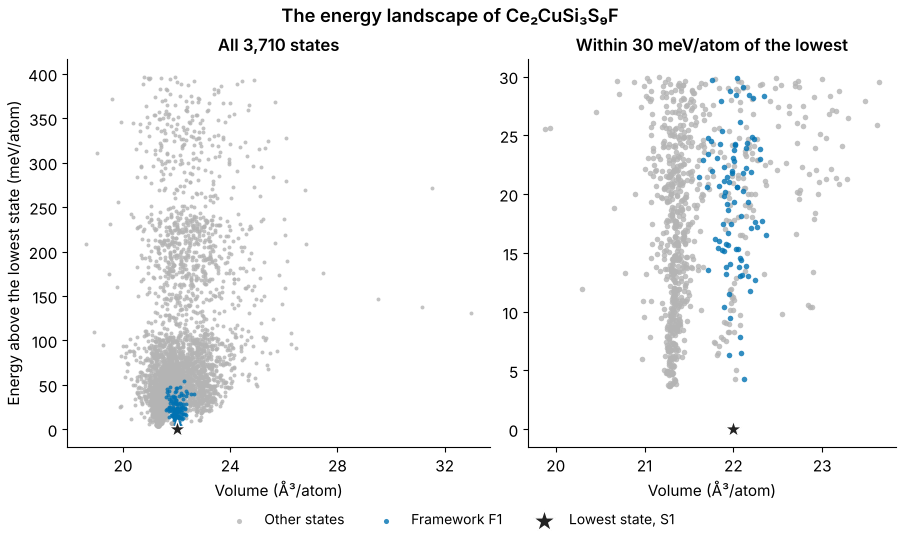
The energy and volume of the 3,710 states that the search relaxed fully, of which 845 lie within 30 meV/atom of the lowest. The lowest, S1, has space group P21 and 22.00 Å³/atom. Only the lower starts were followed to the end, so high states are under-counted. A framework's colour marks any state that loosely matches its geometry, in a cell of any size.

## The low-lying structures

S1, with 32 atoms in the cell that was calculated:
P21; a 7.061, b 10.923, c 9.582, α 90.0, β 107.7, γ 90.0
Ce 2a 0.092 0.713 0.163
Ce 2a 0.550 0.363 0.124
Si 2a 0.099 0.310 0.203
Si 2a 0.602 0.701 0.222
Si 2a 0.954 0.908 0.452
Cu 2a 0.630 0.587 0.548
S 2a 0.122 0.220 0.599
S 2a 0.034 0.946 0.684
S 2a 0.554 0.068 0.697
S 2a 0.616 0.760 0.666
S 2a 0.670 0.627 0.040
S 2a 0.870 0.182 0.133
S 2a 0.883 0.913 0.979
S 2a 0.447 0.864 0.169
S 2a 0.188 0.921 0.369
F 2a 0.226 0.498 0.610
Ce has 7 or 8 S at 2.82–3.18 Å; Cu has 3 S at 2.22–2.32 Å; Si has 4 S/F at 1.58–2.21 Å.
Volume 22.00 Å³/atom. Energy 0.0 meV/atom.
By those neighbours, the Ce polyhedra share corners and edges with one another and form sheets; no two Cu share an anion; the Si polyhedra share corners with one another and form isolated groups. All the bonds between cations and anions together form a three-dimensional network.

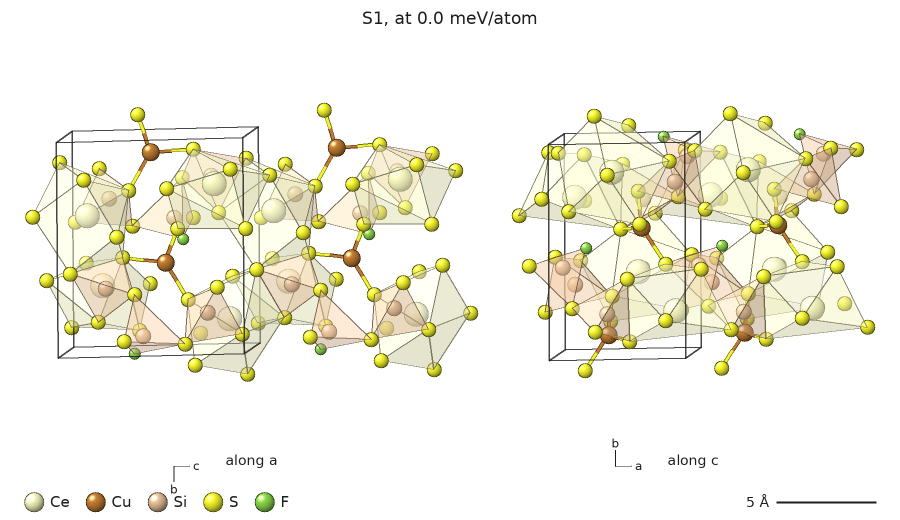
S1, at 0.0 meV/atom, seen along a (left) and along c (right), with its conventional cell outlined. Polyhedra are drawn round Ce and Si.

S2, with 48 atoms in the cell that was calculated:
P1; a 5.673, b 12.482, c 15.571, α 110.7, β 96.6, γ 92.1
Ce 0.128 0.362 0.899
Ce 0.757 0.943 0.105
Ce 0.482 0.358 0.560
Ce 0.080 0.944 0.771
Ce 0.815 0.364 0.232
Ce 0.408 0.941 0.441
Si 0.661 0.152 0.988
Si 0.375 0.563 0.179
Si 0.110 0.739 0.927
Si 0.004 0.146 0.651
Si 0.578 0.557 0.848
Si 0.603 0.744 0.600
Si 0.331 0.147 0.319
Si 0.052 0.563 0.510
Si 0.929 0.743 0.262
Cu 0.528 0.245 0.792
Cu 0.776 0.145 0.410
Cu 0.113 0.150 0.079
S 0.256 0.853 0.055
S 0.203 0.562 0.057
S 0.909 0.297 0.038
S 0.378 0.153 0.887
S 0.757 0.579 0.178
S 0.198 0.574 0.844
S 0.642 0.432 0.908
S 0.863 0.007 0.950
S 0.853 0.145 0.770
S 0.559 0.849 0.732
S 0.682 0.534 0.723
S 0.240 0.296 0.700
S 0.704 0.148 0.555
S 0.747 0.721 0.946
S 0.972 0.721 0.617
S 0.001 0.423 0.549
S 0.174 0.994 0.610
S 0.180 0.143 0.436
S 0.885 0.854 0.392
S 0.889 0.566 0.387
S 0.577 0.293 0.368
S 0.036 0.150 0.222
S 0.437 0.579 0.517
S 0.298 0.723 0.283
S 0.328 0.427 0.224
S 0.524 0.000 0.280
S 0.515 0.145 0.106
F 0.881 0.813 0.190
F 0.128 0.804 0.852
F 0.546 0.815 0.531
Ce has 8 S/F at 2.50–3.16 Å; Cu has 4 S at 2.26–2.44 Å; Si has 4 S/F at 1.64–2.19 Å.
Volume 21.27 Å³/atom. Energy +3.6 meV/atom.
By those neighbours, the Ce polyhedra share corners and edges with one another and form sheets; no two Cu share an anion; the Si polyhedra share corners with one another and form isolated groups and chains. All the bonds between cations and anions together form a three-dimensional network.

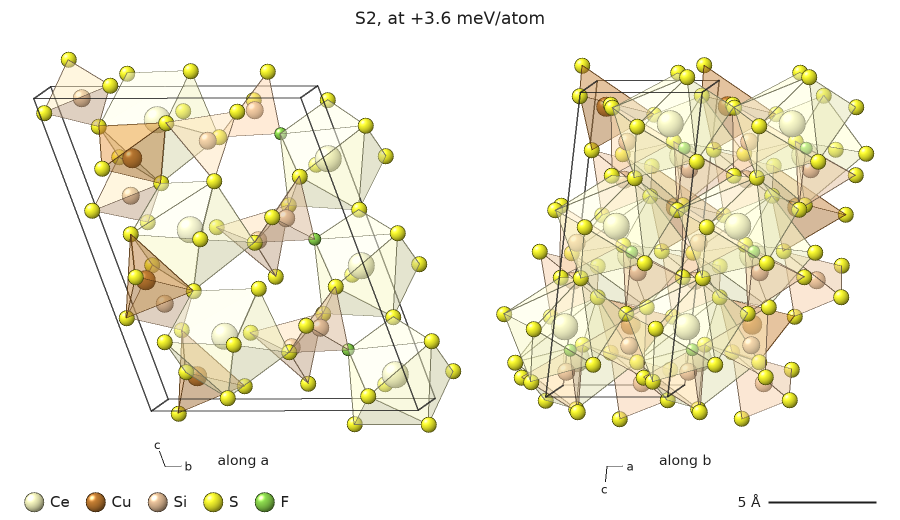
S2, at +3.6 meV/atom, seen along a (left) and along b (right), with its conventional cell outlined. Polyhedra are drawn round Ce, Cu and Si.

S3, with 64 atoms in the cell that was calculated:
P1; a 5.673, b 13.023, c 18.855, α 101.4, β 93.8, γ 90.9
Ce 0.209 0.888 0.259
Ce 0.704 0.439 0.394
Ce 0.695 0.134 0.508
Ce 0.195 0.688 0.640
Ce 0.205 0.389 0.759
Ce 0.702 0.941 0.894
Ce 0.688 0.634 0.006
Ce 0.216 0.188 0.142
Si 0.689 0.929 0.085
Si 0.161 0.574 0.142
Si 0.311 0.667 0.422
Si 0.178 0.173 0.335
Si 0.803 0.825 0.399
Si 0.803 0.922 0.676
Si 0.685 0.429 0.584
Si 0.292 0.075 0.649
Si 0.308 0.170 0.924
Si 0.174 0.677 0.834
Si 0.792 0.325 0.897
Si 0.653 0.427 0.175
Cu 0.583 0.105 0.266
Cu 0.141 0.278 0.530
Cu 0.575 0.609 0.764
Cu 0.143 0.774 0.029
S 0.201 0.516 0.376
S 0.328 0.678 0.225
S 0.902 0.816 0.123
S 0.436 0.996 0.159
S 0.281 0.419 0.149
S 0.671 0.666 0.399
S 0.733 0.863 0.299
S 0.873 0.039 0.041
S 0.973 0.089 0.244
S 0.697 0.770 0.633
S 0.703 0.916 0.492
S 0.401 0.063 0.371
S 0.946 0.247 0.412
S 0.185 0.812 0.403
S 0.165 0.918 0.652
S 0.212 0.100 0.543
S 0.399 0.274 0.291
S 0.479 0.339 0.494
S 0.201 0.017 0.883
S 0.189 0.171 0.739
S 0.894 0.317 0.623
S 0.430 0.498 0.657
S 0.675 0.067 0.655
S 0.662 0.165 0.895
S 0.722 0.362 0.796
S 0.873 0.537 0.540
S 0.966 0.590 0.744
S 0.739 0.274 0.137
S 0.684 0.415 0.989
S 0.398 0.566 0.869
S 0.942 0.750 0.911
S 0.175 0.315 0.905
S 0.783 0.571 0.153
S 0.197 0.593 0.035
S 0.391 0.777 0.789
S 0.479 0.840 0.995
F 0.705 0.452 0.264
F 0.288 0.683 0.510
F 0.784 0.941 0.764
F 0.299 0.189 0.013
Ce has 8 S/F at 2.49–3.17 Å; Cu has 4 S at 2.26–2.44 Å; Si has 4 S/F at 1.64–2.19 Å.
Volume 21.28 Å³/atom. Energy +3.7 meV/atom.
By those neighbours, the Ce polyhedra share corners and edges with one another and form sheets; no two Cu share an anion; the Si polyhedra share corners with one another and form isolated groups and chains. All the bonds between cations and anions together form a three-dimensional network.

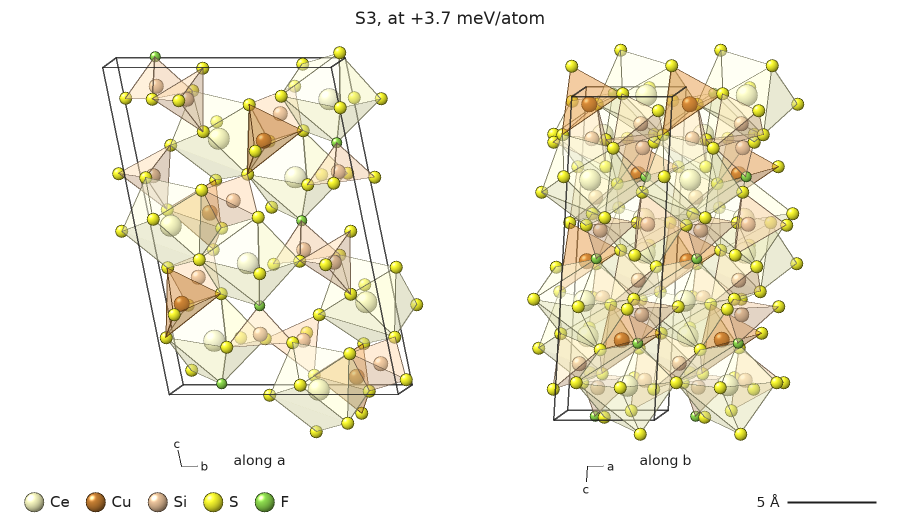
S3, at +3.7 meV/atom, seen along a (left) and along b (right), with its conventional cell outlined. Polyhedra are drawn round Ce, Cu and Si.

S4, with 64 atoms in the cell that was calculated:
P1; a 5.677, b 13.012, c 18.874, α 101.6, β 93.4, γ 91.2
Ce 0.214 0.895 0.259
Ce 0.700 0.446 0.392
Ce 0.709 0.142 0.507
Ce 0.225 0.697 0.642
Ce 0.218 0.393 0.757
Ce 0.712 0.947 0.894
Ce 0.698 0.640 0.006
Ce 0.221 0.195 0.140
Si 0.697 0.936 0.084
Si 0.168 0.581 0.142
Si 0.311 0.675 0.422
Si 0.182 0.182 0.333
Si 0.803 0.832 0.399
Si 0.667 0.930 0.674
Si 0.689 0.432 0.584
Si 0.176 0.081 0.641
Si 0.318 0.175 0.921
Si 0.186 0.680 0.834
Si 0.809 0.331 0.898
Si 0.658 0.433 0.174
Cu 0.586 0.113 0.265
Cu 0.086 0.363 0.515
Cu 0.594 0.613 0.766
Cu 0.151 0.780 0.028
S 0.199 0.524 0.376
S 0.333 0.685 0.225
S 0.908 0.823 0.122
S 0.442 0.003 0.158
S 0.287 0.425 0.148
S 0.672 0.672 0.399
S 0.737 0.871 0.299
S 0.883 0.045 0.040
S 0.977 0.096 0.243
S 0.748 0.777 0.634
S 0.692 0.923 0.491
S 0.405 0.073 0.370
S 0.938 0.256 0.407
S 0.185 0.820 0.403
S 0.295 0.925 0.653
S 0.798 0.075 0.654
S 0.400 0.282 0.289
S 0.476 0.345 0.495
S 0.208 0.022 0.876
S 0.338 0.185 0.725
S 0.911 0.321 0.619
S 0.445 0.506 0.658
S 0.213 0.102 0.536
S 0.676 0.171 0.895
S 0.743 0.372 0.798
S 0.902 0.534 0.539
S 0.982 0.596 0.743
S 0.744 0.281 0.136
S 0.699 0.421 0.990
S 0.408 0.570 0.869
S 0.953 0.755 0.911
S 0.190 0.319 0.902
S 0.790 0.578 0.153
S 0.206 0.600 0.035
S 0.408 0.781 0.791
S 0.488 0.847 0.994
F 0.707 0.460 0.263
F 0.295 0.691 0.510
F 0.727 0.953 0.762
F 0.304 0.192 0.010
Ce has 8 S/F at 2.49–3.16 Å; Cu has 4 S at 2.26–2.44 Å; Si has 4 S/F at 1.64–2.19 Å.
Volume 21.29 Å³/atom. Energy +3.8 meV/atom.
By those neighbours, the Ce polyhedra share corners and edges with one another and form sheets; no two Cu share an anion; the Si polyhedra share corners with one another and form isolated groups and chains. All the bonds between cations and anions together form a three-dimensional network.

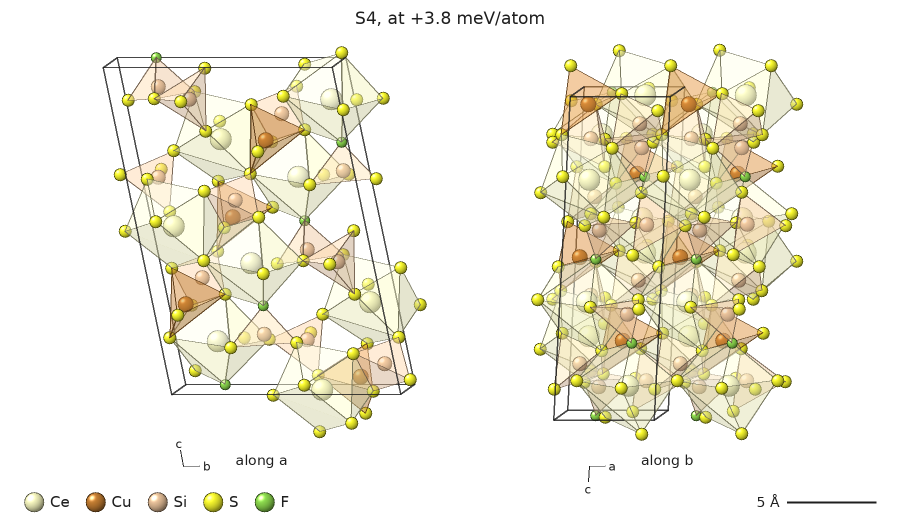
S4, at +3.8 meV/atom, seen along a (left) and along b (right), with its conventional cell outlined. Polyhedra are drawn round Ce, Cu and Si.

S5, with 64 atoms in the cell that was calculated:
P1; a 5.670, b 13.008, c 18.869, α 101.5, β 93.6, γ 91.1
Ce 0.201 0.895 0.258
Ce 0.686 0.445 0.391
Ce 0.701 0.142 0.508
Ce 0.190 0.696 0.641
Ce 0.199 0.392 0.757
Ce 0.697 0.947 0.893
Ce 0.681 0.640 0.005
Ce 0.205 0.194 0.140
Si 0.681 0.935 0.084
Si 0.151 0.581 0.141
Si 0.300 0.674 0.422
Si 0.168 0.180 0.333
Si 0.795 0.832 0.399
Si 0.801 0.926 0.674
Si 0.669 0.431 0.583
Si 0.292 0.081 0.648
Si 0.301 0.176 0.922
Si 0.168 0.682 0.833
Si 0.787 0.330 0.896
Si 0.642 0.433 0.173
Cu 0.571 0.111 0.265
Cu 0.069 0.363 0.515
Cu 0.571 0.615 0.764
Cu 0.135 0.780 0.028
S 0.187 0.523 0.374
S 0.318 0.684 0.225
S 0.893 0.823 0.122
S 0.427 0.003 0.157
S 0.271 0.425 0.147
S 0.663 0.673 0.401
S 0.724 0.869 0.299
S 0.865 0.046 0.040
S 0.962 0.095 0.243
S 0.693 0.773 0.631
S 0.697 0.925 0.492
S 0.390 0.072 0.371
S 0.923 0.255 0.407
S 0.178 0.819 0.402
S 0.162 0.922 0.650
S 0.219 0.115 0.546
S 0.386 0.281 0.289
S 0.459 0.345 0.493
S 0.195 0.022 0.882
S 0.190 0.174 0.739
S 0.889 0.322 0.619
S 0.424 0.506 0.657
S 0.675 0.072 0.655
S 0.656 0.171 0.893
S 0.717 0.367 0.794
S 0.884 0.533 0.538
S 0.960 0.595 0.743
S 0.729 0.280 0.136
S 0.678 0.421 0.987
S 0.390 0.571 0.868
S 0.936 0.755 0.910
S 0.170 0.321 0.903
S 0.773 0.577 0.151
S 0.189 0.600 0.034
S 0.386 0.783 0.789
S 0.473 0.846 0.994
F 0.692 0.460 0.262
F 0.275 0.689 0.509
F 0.781 0.943 0.762
F 0.292 0.196 0.011
Ce has 8 S/F at 2.48–3.16 Å; Cu has 4 S at 2.26–2.44 Å; Si has 4 S/F at 1.64–2.20 Å.
Volume 21.26 Å³/atom. Energy +3.8 meV/atom.
By those neighbours, the Ce polyhedra share corners and edges with one another and form sheets; no two Cu share an anion; the Si polyhedra share corners with one another and form isolated groups and chains. All the bonds between cations and anions together form a three-dimensional network.

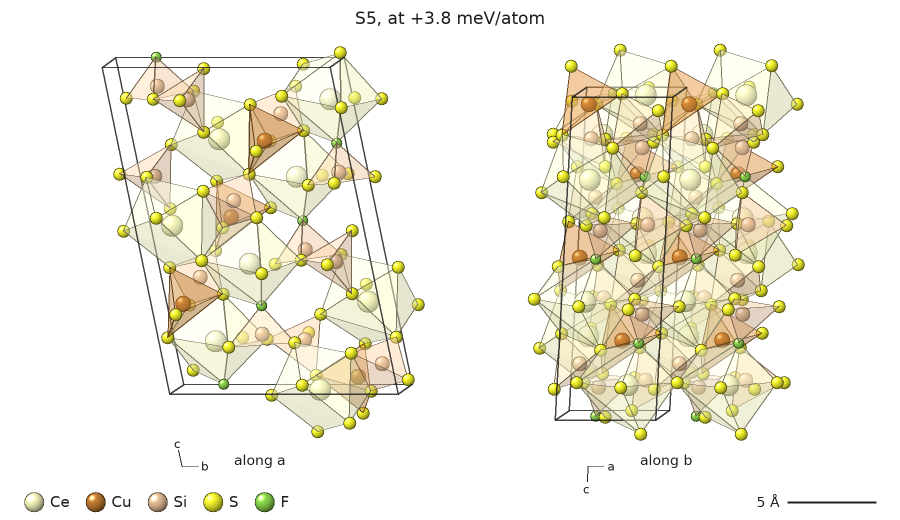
S5, at +3.8 meV/atom, seen along a (left) and along b (right), with its conventional cell outlined. Polyhedra are drawn round Ce, Cu and Si.

S6, with 48 atoms in the cell that was calculated:
P1; a 5.678, b 12.455, c 15.613, α 110.3, β 96.3, γ 92.9
Ce 0.121 0.362 0.897
Ce 0.759 0.947 0.104
Ce 0.468 0.363 0.563
Ce 0.071 0.947 0.771
Ce 0.797 0.365 0.230
Ce 0.410 0.946 0.438
Si 0.659 0.149 0.985
Si 0.365 0.567 0.178
Si 0.102 0.741 0.926
Si 0.998 0.148 0.650
Si 0.568 0.561 0.849
Si 0.592 0.746 0.596
Si 0.334 0.147 0.316
Si 0.039 0.567 0.509
Si 0.924 0.746 0.261
Cu 0.523 0.246 0.792
Cu 0.857 0.239 0.452
Cu 0.189 0.242 0.121
S 0.254 0.855 0.051
S 0.195 0.562 0.056
S 0.899 0.299 0.035
S 0.369 0.157 0.889
S 0.748 0.581 0.179
S 0.189 0.575 0.845
S 0.634 0.433 0.907
S 0.830 0.999 0.941
S 0.844 0.145 0.768
S 0.547 0.850 0.727
S 0.669 0.541 0.724
S 0.238 0.299 0.701
S 0.711 0.157 0.553
S 0.743 0.721 0.949
S 0.961 0.725 0.614
S 0.988 0.432 0.559
S 0.167 0.997 0.609
S 0.188 0.145 0.435
S 0.884 0.857 0.390
S 0.874 0.564 0.387
S 0.571 0.298 0.367
S 0.042 0.158 0.222
S 0.423 0.580 0.514
S 0.291 0.723 0.284
S 0.313 0.433 0.230
S 0.498 0.995 0.272
S 0.518 0.145 0.104
F 0.881 0.814 0.189
F 0.113 0.803 0.848
F 0.537 0.817 0.526
Ce has 8 S/F at 2.49–3.17 Å; Cu has 4 S at 2.26–2.43 Å; Si has 4 S/F at 1.64–2.18 Å.
Volume 21.35 Å³/atom. Energy +3.9 meV/atom.
By those neighbours, the Ce polyhedra share corners and edges with one another and form sheets; no two Cu share an anion; the Si polyhedra share corners with one another and form isolated groups and chains. All the bonds between cations and anions together form a three-dimensional network.

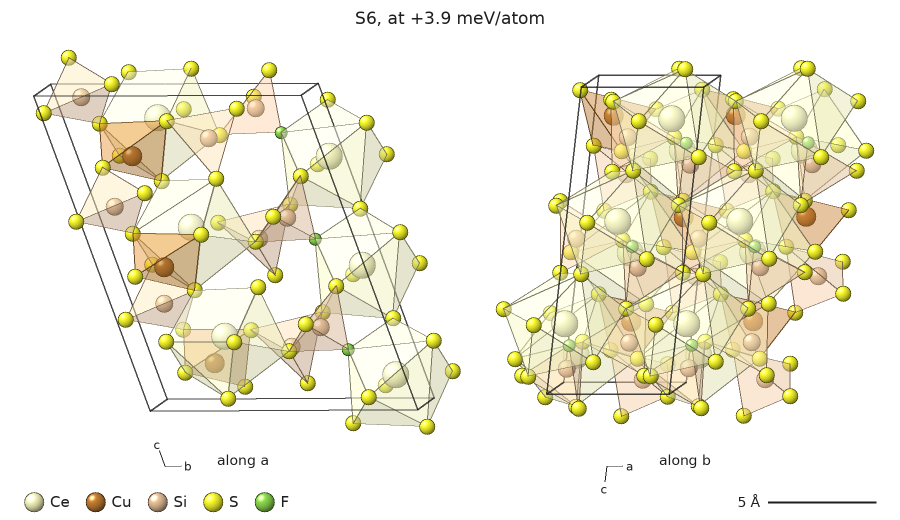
S6, at +3.9 meV/atom, seen along a (left) and along b (right), with its conventional cell outlined. Polyhedra are drawn round Ce, Cu and Si.

S7, with 48 atoms in the cell that was calculated:
P1; a 5.676, b 12.467, c 15.596, α 110.5, β 96.5, γ 92.5
Ce 0.115 0.363 0.899
Ce 0.745 0.944 0.105
Ce 0.460 0.360 0.561
Ce 0.066 0.946 0.769
Ce 0.801 0.362 0.228
Ce 0.404 0.943 0.437
Si 0.647 0.151 0.986
Si 0.363 0.564 0.178
Si 0.090 0.740 0.923
Si 0.992 0.148 0.650
Si 0.559 0.559 0.848
Si 0.586 0.745 0.598
Si 0.327 0.144 0.315
Si 0.032 0.565 0.508
Si 0.921 0.744 0.261
Cu 0.518 0.248 0.792
Cu 0.846 0.236 0.450
Cu 0.098 0.150 0.078
S 0.241 0.854 0.050
S 0.193 0.565 0.056
S 0.895 0.297 0.036
S 0.364 0.154 0.886
S 0.746 0.580 0.178
S 0.179 0.573 0.843
S 0.628 0.434 0.908
S 0.849 0.007 0.948
S 0.839 0.145 0.768
S 0.543 0.850 0.730
S 0.661 0.537 0.723
S 0.230 0.299 0.701
S 0.705 0.155 0.552
S 0.729 0.722 0.945
S 0.955 0.722 0.615
S 0.981 0.430 0.557
S 0.164 0.997 0.609
S 0.181 0.143 0.434
S 0.878 0.856 0.390
S 0.869 0.562 0.386
S 0.561 0.295 0.364
S 0.024 0.152 0.222
S 0.417 0.579 0.515
S 0.287 0.721 0.285
S 0.314 0.426 0.221
S 0.488 0.990 0.270
S 0.501 0.145 0.104
F 0.877 0.813 0.189
F 0.105 0.802 0.847
F 0.530 0.816 0.528
Ce has 8 S/F at 2.50–3.17 Å; Cu has 4 S at 2.26–2.44 Å; Si has 4 S/F at 1.64–2.18 Å.
Volume 21.31 Å³/atom. Energy +3.9 meV/atom.
By those neighbours, the Ce polyhedra share corners and edges with one another and form sheets; no two Cu share an anion; the Si polyhedra share corners with one another and form isolated groups and chains. All the bonds between cations and anions together form a three-dimensional network.

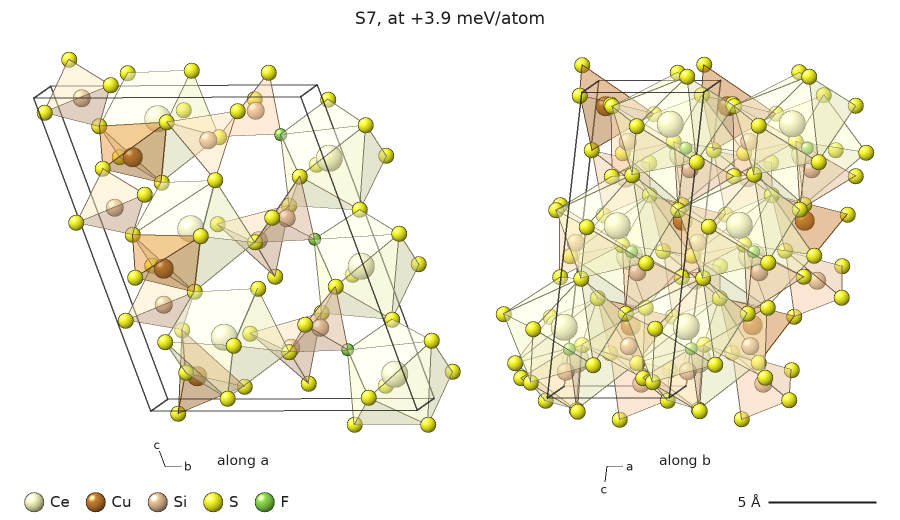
S7, at +3.9 meV/atom, seen along a (left) and along b (right), with its conventional cell outlined. Polyhedra are drawn round Ce, Cu and Si.

S8, with 64 atoms in the cell that was calculated:
P1; a 5.679, b 13.031, c 18.861, α 101.4, β 93.7, γ 90.9
Ce 0.231 0.894 0.262
Ce 0.721 0.447 0.395
Ce 0.732 0.148 0.513
Ce 0.248 0.700 0.647
Ce 0.243 0.395 0.762
Ce 0.740 0.949 0.899
Ce 0.724 0.642 0.009
Ce 0.255 0.197 0.147
Si 0.725 0.936 0.089
Si 0.193 0.581 0.145
Si 0.332 0.680 0.428
Si 0.213 0.187 0.338
Si 0.823 0.835 0.404
Si 0.690 0.933 0.679
Si 0.712 0.435 0.588
Si 0.198 0.084 0.646
Si 0.345 0.177 0.927
Si 0.211 0.683 0.839
Si 0.835 0.333 0.902
Si 0.686 0.434 0.177
Cu 0.671 0.042 0.283
Cu 0.107 0.366 0.518
Cu 0.618 0.616 0.770
Cu 0.180 0.781 0.032
S 0.220 0.530 0.381
S 0.356 0.685 0.229
S 0.936 0.823 0.126
S 0.482 0.004 0.166
S 0.317 0.425 0.148
S 0.693 0.676 0.404
S 0.752 0.865 0.300
S 0.914 0.045 0.046
S 0.016 0.098 0.247
S 0.771 0.780 0.638
S 0.711 0.928 0.494
S 0.426 0.077 0.377
S 0.960 0.257 0.411
S 0.204 0.824 0.407
S 0.317 0.929 0.658
S 0.820 0.078 0.658
S 0.402 0.296 0.295
S 0.497 0.349 0.499
S 0.236 0.025 0.882
S 0.359 0.187 0.732
S 0.936 0.326 0.624
S 0.469 0.509 0.662
S 0.235 0.106 0.542
S 0.704 0.174 0.901
S 0.768 0.373 0.802
S 0.924 0.537 0.543
S 0.006 0.598 0.747
S 0.775 0.281 0.141
S 0.725 0.424 0.994
S 0.434 0.572 0.873
S 0.979 0.757 0.915
S 0.217 0.321 0.907
S 0.816 0.578 0.156
S 0.233 0.602 0.038
S 0.432 0.784 0.796
S 0.515 0.849 0.999
F 0.730 0.462 0.266
F 0.316 0.697 0.516
F 0.752 0.955 0.767
F 0.331 0.193 0.015
Ce has 8 S/F at 2.49–3.16 Å; Cu has 4 S at 2.26–2.45 Å; Si has 4 S/F at 1.64–2.19 Å.
Volume 21.32 Å³/atom. Energy +3.9 meV/atom.
By those neighbours, the Ce polyhedra share corners and edges with one another and form sheets; no two Cu share an anion; the Si polyhedra share corners with one another and form isolated groups and chains. All the bonds between cations and anions together form a three-dimensional network.

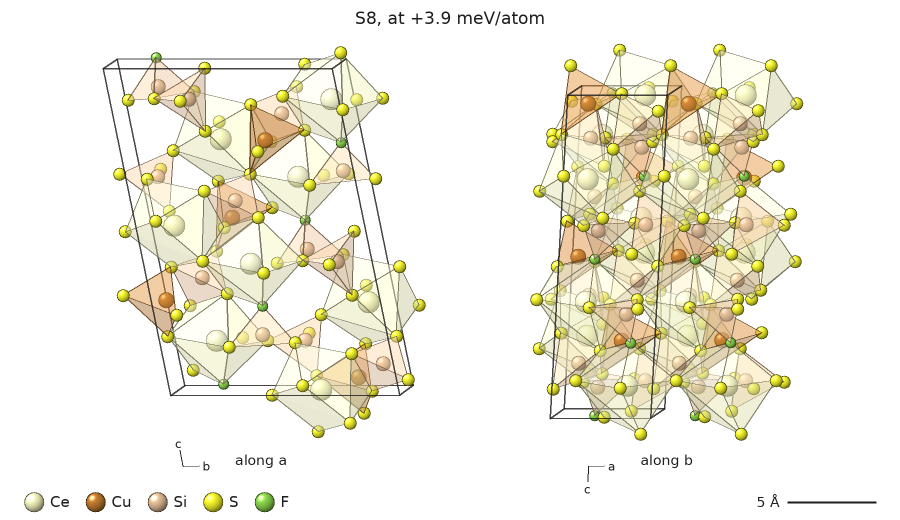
S8, at +3.9 meV/atom, seen along a (left) and along b (right), with its conventional cell outlined. Polyhedra are drawn round Ce, Cu and Si.

S9, with 64 atoms in the cell that was calculated:
P1; a 5.673, b 13.026, c 18.856, α 101.3, β 93.8, γ 90.8
Ce 0.191 0.892 0.257
Ce 0.682 0.445 0.389
Ce 0.699 0.147 0.509
Ce 0.188 0.698 0.641
Ce 0.199 0.393 0.757
Ce 0.698 0.948 0.894
Ce 0.682 0.640 0.004
Ce 0.215 0.195 0.142
Si 0.683 0.935 0.084
Si 0.153 0.579 0.140
Si 0.296 0.678 0.423
Si 0.175 0.185 0.333
Si 0.790 0.834 0.400
Si 0.800 0.928 0.675
Si 0.667 0.434 0.583
Si 0.290 0.083 0.648
Si 0.303 0.177 0.923
Si 0.168 0.683 0.833
Si 0.787 0.331 0.896
Si 0.646 0.432 0.172
Cu 0.632 0.040 0.279
Cu 0.065 0.364 0.513
Cu 0.571 0.616 0.764
Cu 0.138 0.779 0.027
S 0.184 0.528 0.375
S 0.316 0.683 0.224
S 0.896 0.821 0.121
S 0.442 0.002 0.161
S 0.276 0.423 0.143
S 0.660 0.675 0.402
S 0.713 0.862 0.296
S 0.871 0.044 0.041
S 0.976 0.096 0.242
S 0.692 0.776 0.631
S 0.690 0.928 0.491
S 0.388 0.074 0.373
S 0.921 0.254 0.406
S 0.172 0.822 0.402
S 0.160 0.924 0.651
S 0.216 0.117 0.546
S 0.364 0.293 0.290
S 0.456 0.347 0.493
S 0.196 0.023 0.883
S 0.188 0.176 0.740
S 0.890 0.325 0.620
S 0.423 0.507 0.657
S 0.673 0.074 0.656
S 0.658 0.172 0.894
S 0.717 0.367 0.794
S 0.880 0.535 0.537
S 0.960 0.597 0.743
S 0.736 0.280 0.136
S 0.678 0.422 0.987
S 0.392 0.571 0.868
S 0.937 0.756 0.910
S 0.170 0.322 0.904
S 0.775 0.576 0.150
S 0.191 0.600 0.033
S 0.385 0.784 0.789
S 0.473 0.848 0.994
F 0.691 0.461 0.261
F 0.272 0.694 0.510
F 0.780 0.944 0.763
F 0.295 0.196 0.012
Ce has 8 S/F at 2.48–3.15 Å; Cu has 4 S at 2.26–2.44 Å; Si has 4 S/F at 1.64–2.19 Å.
Volume 21.29 Å³/atom. Energy +4.0 meV/atom.
By those neighbours, the Ce polyhedra share corners and edges with one another and form sheets; no two Cu share an anion; the Si polyhedra share corners with one another and form isolated groups and chains. All the bonds between cations and anions together form a three-dimensional network.

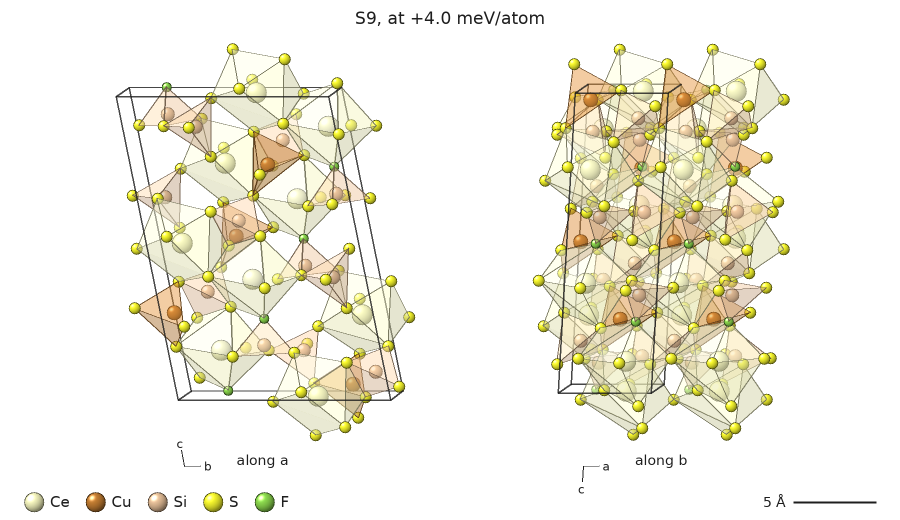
S9, at +4.0 meV/atom, seen along a (left) and along b (right), with its conventional cell outlined. Polyhedra are drawn round Ce, Cu and Si.

S10, with 16 atoms in the cell that was calculated:
P1; a 6.664, b 7.010, c 7.728, α 94.6, β 104.7, γ 99.6
Ce 0.807 0.529 0.828
Ce 0.558 0.016 0.117
Si 0.211 0.418 0.172
Si 0.513 0.057 0.630
Si 0.052 0.735 0.404
Cu 0.051 0.135 0.752
S 0.760 0.212 0.537
S 0.279 0.980 0.373
S 0.199 0.486 0.438
S 0.549 0.822 0.778
S 0.985 0.805 0.645
S 0.954 0.202 0.022
S 0.782 0.693 0.184
S 0.418 0.248 0.809
S 0.243 0.640 0.016
F 0.420 0.317 0.198
Ce has 7 or 8 S/F at 2.53–3.27 Å; Cu has 4 S at 2.32–2.39 Å; Si has 4 S/F at 1.64–2.16 Å.
Volume 21.34 Å³/atom. Energy +4.1 meV/atom.
By those neighbours, the Ce polyhedra share corners and edges with one another and form a three-dimensional network; no two Cu share an anion; the Si polyhedra share corners with one another and form isolated groups. All the bonds between cations and anions together form a three-dimensional network.

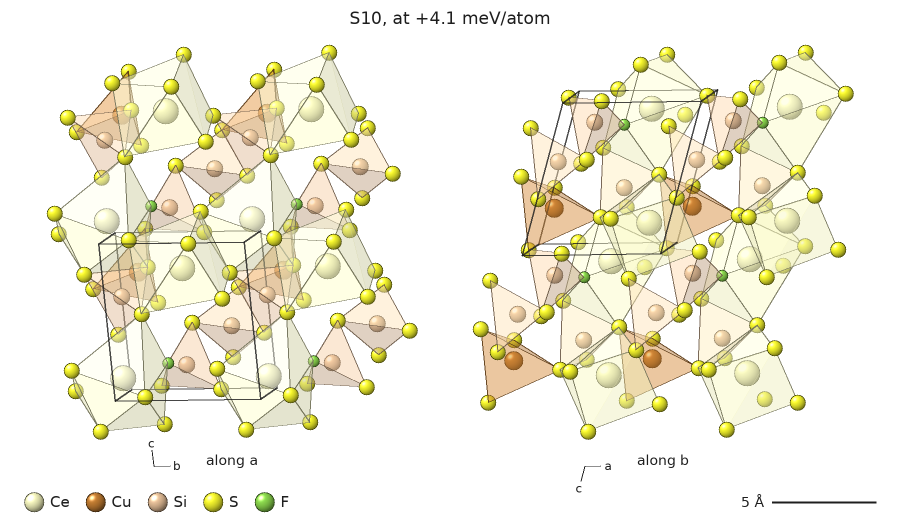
S10, at +4.1 meV/atom, seen along a (left) and along b (right), with its conventional cell outlined. Polyhedra are drawn round Ce, Cu and Si.

S11, with 48 atoms in the cell that was calculated:
P1; a 6.110, b 11.947, c 14.706, α 79.1, β 78.7, γ 80.4
Ce 0.222 0.635 0.567
Ce 0.118 0.055 0.492
Ce 0.887 0.645 0.228
Ce 0.783 0.064 0.165
Ce 0.555 0.656 0.884
Ce 0.443 0.072 0.840
Si 0.963 0.859 0.776
Si 0.710 0.438 0.665
Si 0.492 0.258 0.539
Si 0.625 0.856 0.443
Si 0.355 0.441 0.336
Si 0.159 0.265 0.204
Si 0.292 0.862 0.110
Si 0.019 0.451 0.000
Si 0.819 0.268 0.876
Cu 0.507 0.951 0.667
Cu 0.221 0.762 0.361
Cu 0.890 0.770 0.025
S 0.308 0.148 0.641
S 0.051 0.430 0.642
S 0.955 0.699 0.744
S 0.286 0.873 0.806
S 0.896 0.434 0.875
S 0.296 0.281 0.431
S 0.507 0.583 0.706
S 0.839 0.004 0.684
S 0.390 0.856 0.570
S 0.981 0.153 0.304
S 0.691 0.446 0.307
S 0.577 0.706 0.397
S 0.953 0.844 0.478
S 0.584 0.421 0.541
S 0.972 0.288 0.093
S 0.117 0.571 0.391
S 0.526 0.010 0.359
S 0.062 0.861 0.238
S 0.643 0.158 0.978
S 0.355 0.458 0.968
S 0.247 0.714 0.059
S 0.621 0.853 0.142
S 0.236 0.431 0.208
S 0.631 0.285 0.766
S 0.779 0.580 0.053
S 0.185 0.017 0.029
S 0.729 0.869 0.903
F 0.073 0.199 0.847
F 0.739 0.185 0.509
F 0.414 0.198 0.178
Ce has 8 S/F at 2.50–3.12 Å; Cu has 4 S at 2.26–2.45 Å; Si has 4 S/F at 1.64–2.19 Å.
Volume 21.34 Å³/atom. Energy +4.2 meV/atom.
By those neighbours, the Ce polyhedra share corners and edges with one another and form sheets; no two Cu share an anion; the Si polyhedra share corners with one another and form isolated groups and chains. All the bonds between cations and anions together form a three-dimensional network.

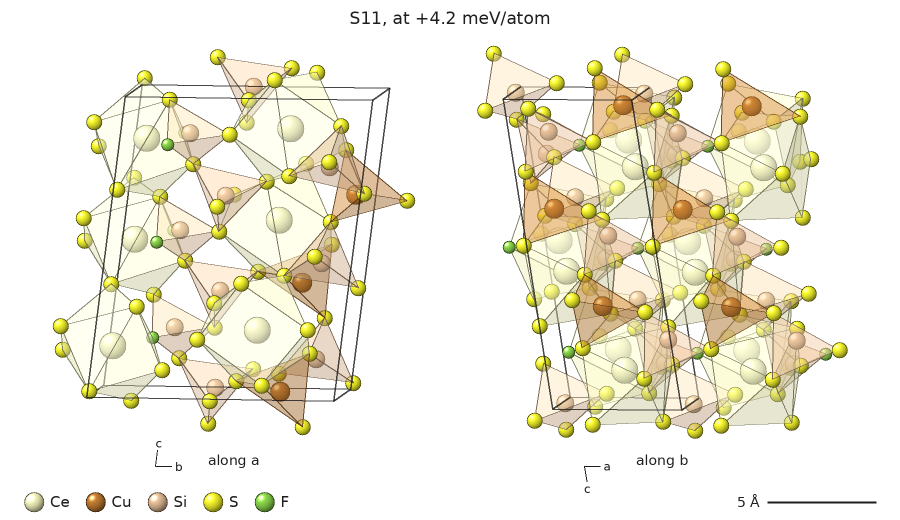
S11, at +4.2 meV/atom, seen along a (left) and along b (right), with its conventional cell outlined. Polyhedra are drawn round Ce, Cu and Si.

S12, with 32 atoms in the cell that was calculated:
P1; a 6.116, b 9.606, c 11.960, α 99.6, β 99.6, γ 90.7
Ce 0.004 0.340 0.390
Ce 0.865 0.234 0.969
Ce 0.495 0.818 0.372
Ce 0.364 0.751 0.956
Si 0.851 0.658 0.169
Si 0.542 0.487 0.587
Si 0.262 0.299 0.767
Si 0.346 0.157 0.170
Si 0.017 0.993 0.579
Si 0.758 0.803 0.761
Cu 0.339 0.493 0.076
Cu 0.898 0.033 0.261
S 0.130 0.453 0.878
S 0.872 0.453 0.596
S 0.827 0.609 0.329
S 0.188 0.702 0.155
S 0.832 0.804 0.594
S 0.015 0.135 0.742
S 0.360 0.549 0.444
S 0.680 0.520 0.024
S 0.175 0.349 0.171
S 0.633 0.956 0.871
S 0.335 0.942 0.571
S 0.273 0.082 0.315
S 0.691 0.209 0.181
S 0.354 0.300 0.603
S 0.516 0.637 0.743
S 0.804 0.074 0.451
S 0.206 0.035 0.012
S 0.680 0.848 0.161
F 0.998 0.761 0.828
F 0.496 0.258 0.839
Ce has 8 S/F at 2.51–3.12 Å; Cu has 4 S at 2.25–2.47 Å; Si has 4 S/F at 1.64–2.19 Å.
Volume 21.33 Å³/atom. Energy +4.3 meV/atom.
By those neighbours, the Ce polyhedra share corners and edges with one another and form sheets; no two Cu share an anion; the Si polyhedra share corners with one another and form isolated groups and chains. All the bonds between cations and anions together form a three-dimensional network.

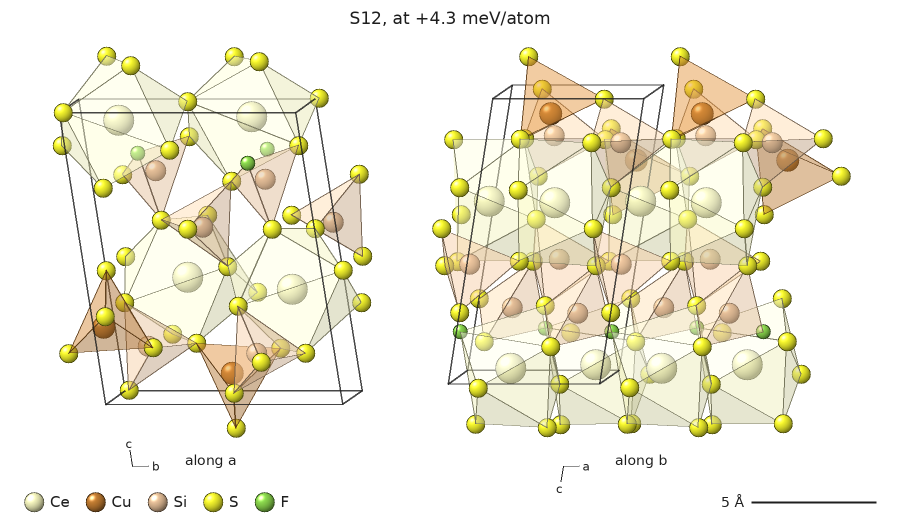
S12, at +4.3 meV/atom, seen along a (left) and along b (right), with its conventional cell outlined. Polyhedra are drawn round Ce, Cu and Si.

S13, with 64 atoms in the cell that was calculated:
P1; a 7.028, b 10.916, c 18.413, α 90.0, β 94.0, γ 90.3
Ce 0.520 0.785 0.422
Ce 0.988 0.137 0.440
Ce 0.516 0.639 0.063
Ce 0.991 0.290 0.083
Ce 0.011 0.778 0.919
Ce 0.487 0.133 0.944
Ce 0.027 0.645 0.566
Ce 0.490 0.281 0.583
Si 0.496 0.190 0.399
Si 0.999 0.800 0.390
Si 0.510 0.301 0.113
Si 0.009 0.691 0.104
Si 0.235 0.593 0.276
Si 0.274 0.094 0.227
Si 0.989 0.188 0.899
Si 0.495 0.799 0.888
Si 0.007 0.299 0.612
Si 0.507 0.693 0.604
Si 0.723 0.591 0.774
Si 0.772 0.089 0.726
Cu 0.861 0.914 0.228
Cu 0.649 0.412 0.276
Cu 0.326 0.088 0.769
Cu 0.143 0.415 0.772
S 0.322 0.283 0.202
S 0.202 0.558 0.160
S 0.300 0.059 0.342
S 0.186 0.781 0.301
S 0.708 0.434 0.154
S 0.788 0.742 0.167
S 0.718 0.239 0.335
S 0.800 0.931 0.349
S 0.159 0.878 0.480
S 0.306 0.318 0.437
S 0.201 0.818 0.066
S 0.353 0.373 0.022
S 0.900 0.582 0.015
S 0.603 0.083 0.489
S 0.874 0.636 0.419
S 0.638 0.137 0.088
S 0.509 0.578 0.319
S 0.002 0.077 0.182
S 0.818 0.279 0.702
S 0.702 0.558 0.659
S 0.797 0.057 0.842
S 0.681 0.780 0.800
S 0.209 0.430 0.652
S 0.294 0.752 0.667
S 0.217 0.244 0.835
S 0.289 0.929 0.854
S 0.656 0.872 0.980
S 0.801 0.319 0.934
S 0.707 0.818 0.567
S 0.847 0.371 0.522
S 0.401 0.588 0.513
S 0.101 0.089 0.990
S 0.368 0.635 0.916
S 0.134 0.135 0.587
S 0.992 0.568 0.822
S 0.507 0.052 0.677
F 0.430 0.005 0.199
F 0.081 0.502 0.305
F 0.939 0.006 0.701
F 0.563 0.504 0.801
Ce has 7 or 8 S at 2.78–3.47 Å (uncounted ones from 3.51); Cu has 3 S at 2.22–2.36 Å; Si has 4 S/F at 1.58–2.22 Å.
Volume 22.02 Å³/atom. Energy +4.3 meV/atom.
By those neighbours, the Ce polyhedra share corners and edges with one another and form sheets; the Cu polyhedra share corners with one another and form isolated groups; the Si polyhedra share corners with one another and form isolated groups. All the bonds between cations and anions together form a three-dimensional network.

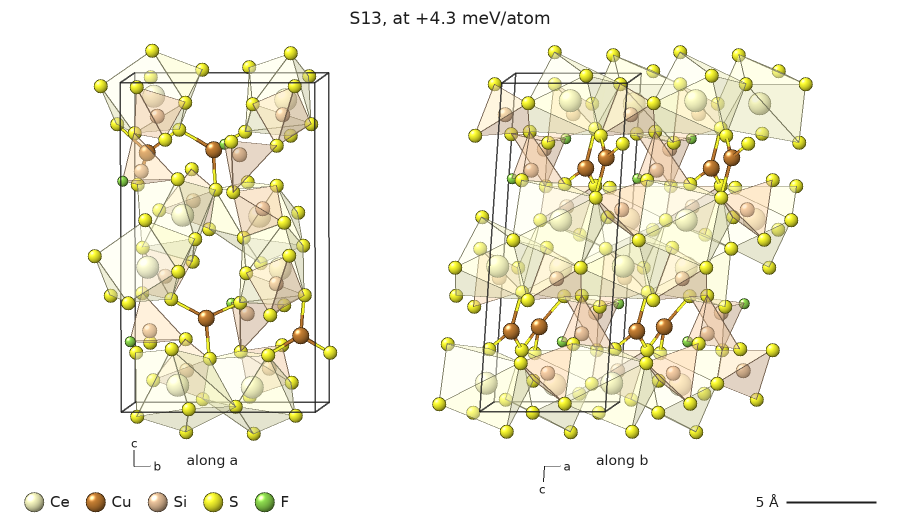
S13, at +4.3 meV/atom, seen along a (left) and along b (right), with its conventional cell outlined. Polyhedra are drawn round Ce and Si.

S14, with 64 atoms in the cell that was calculated:
P1; a 9.595, b 12.942, c 13.176, α 114.3, β 100.1, γ 99.6
Ce 0.168 0.945 0.153
Ce 0.131 0.840 0.697
Ce 0.880 0.043 0.411
Ce 0.851 0.095 0.815
Ce 0.166 0.443 0.654
Ce 0.105 0.335 0.201
Ce 0.880 0.550 0.904
Ce 0.822 0.584 0.308
Si 0.194 0.633 0.440
Si 0.219 0.203 0.406
Si 0.779 0.846 0.550
Si 0.802 0.299 0.606
Si 0.456 0.279 0.683
Si 0.544 0.567 0.474
Si 0.221 0.155 0.970
Si 0.232 0.707 0.901
Si 0.765 0.339 0.038
Si 0.803 0.799 0.107
Si 0.458 0.776 0.181
Si 0.509 0.048 0.908
Cu 0.541 0.268 0.365
Cu 0.456 0.890 0.472
Cu 0.558 0.787 0.863
Cu 0.450 0.398 0.980
S 0.598 0.698 0.418
S 0.689 0.788 0.236
S 0.370 0.060 0.017
S 0.401 0.334 0.552
S 0.701 0.994 0.567
S 0.670 0.178 0.441
S 0.325 0.801 0.551
S 0.298 0.196 0.265
S 0.034 0.271 0.403
S 0.148 0.097 0.792
S 0.873 0.981 0.167
S 0.958 0.846 0.478
S 0.983 0.238 0.652
S 0.022 0.594 0.510
S 0.173 0.042 0.407
S 0.835 0.841 0.707
S 0.384 0.893 0.304
S 0.679 0.975 0.922
S 0.586 0.202 0.892
S 0.689 0.304 0.738
S 0.311 0.501 0.440
S 0.410 0.834 0.051
S 0.700 0.492 0.058
S 0.675 0.686 0.938
S 0.320 0.334 0.078
S 0.315 0.696 0.759
S 0.055 0.783 0.897
S 0.109 0.581 0.264
S 0.874 0.479 0.657
S 0.956 0.346 0.979
S 0.987 0.738 0.142
S 0.035 0.096 0.018
S 0.173 0.547 0.903
S 0.799 0.319 0.188
S 0.373 0.388 0.805
S 0.638 0.444 0.379
F 0.595 0.618 0.610
F 0.394 0.142 0.636
F 0.392 0.972 0.781
F 0.386 0.641 0.138
Ce has 7 to 9 S/F at 2.54–3.42 Å (uncounted ones from 3.51); Cu has 3 S at 2.21–2.33 Å; Si has 4 S/F at 1.58–2.21 Å.
Volume 22.12 Å³/atom. Energy +4.3 meV/atom.
By those neighbours, the Ce polyhedra share corners and edges with one another and form sheets; no two Cu share an anion; the Si polyhedra share corners with one another and form isolated groups. All the bonds between cations and anions together form a three-dimensional network.

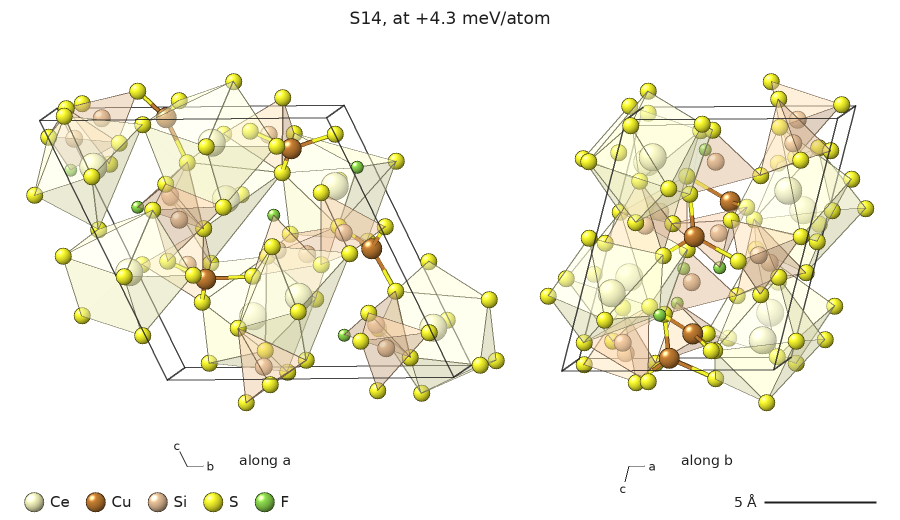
S14, at +4.3 meV/atom, seen along a (left) and along b (right), with its conventional cell outlined. Polyhedra are drawn round Ce and Si.

S15, with 32 atoms in the cell that was calculated:
P1; a 6.081, b 9.631, c 11.938, α 98.8, β 99.6, γ 90.7
Ce 0.001 0.327 0.372
Ce 0.861 0.225 0.952
Ce 0.495 0.817 0.364
Ce 0.358 0.733 0.947
Si 0.845 0.648 0.154
Si 0.521 0.485 0.571
Si 0.252 0.292 0.752
Si 0.343 0.148 0.154
Si 0.018 0.985 0.569
Si 0.754 0.792 0.749
Cu 0.437 0.516 0.154
Cu 0.902 0.022 0.248
S 0.123 0.442 0.862
S 0.848 0.444 0.571
S 0.771 0.577 0.302
S 0.187 0.698 0.153
S 0.836 0.795 0.583
S 0.006 0.127 0.728
S 0.322 0.559 0.435
S 0.673 0.513 0.009
S 0.178 0.342 0.154
S 0.627 0.943 0.859
S 0.341 0.941 0.563
S 0.276 0.076 0.303
S 0.691 0.196 0.163
S 0.341 0.295 0.587
S 0.512 0.626 0.731
S 0.806 0.064 0.437
S 0.198 0.023 0.000
S 0.681 0.840 0.148
F 0.995 0.750 0.817
F 0.491 0.248 0.822
Ce has 8 S/F at 2.50–3.09 Å; Cu has 4 S at 2.25–2.46 Å; Si has 4 S/F at 1.64–2.18 Å.
Volume 21.27 Å³/atom. Energy +4.6 meV/atom.
By those neighbours, the Ce polyhedra share corners and edges with one another and form sheets; no two Cu share an anion; the Si polyhedra share corners with one another and form isolated groups and chains. All the bonds between cations and anions together form a three-dimensional network.

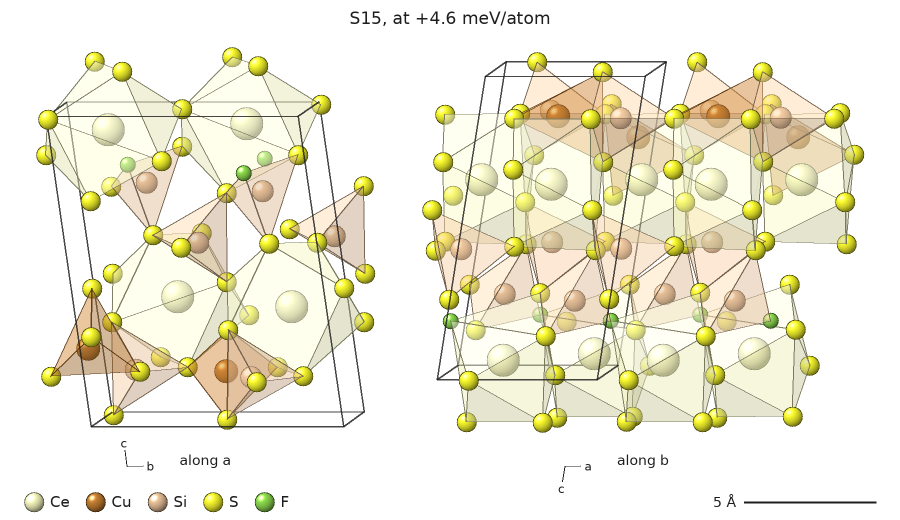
S15, at +4.6 meV/atom, seen along a (left) and along b (right), with its conventional cell outlined. Polyhedra are drawn round Ce, Cu and Si.

S16, with 64 atoms in the cell that was calculated:
P1; a 6.100, b 9.620, c 23.655, α 80.5, β 84.9, γ 89.3
Ce 0.188 0.340 0.807
Ce 0.625 0.239 0.514
Ce 0.691 0.831 0.811
Ce 0.115 0.757 0.521
Ce 0.694 0.343 0.304
Ce 0.115 0.236 0.017
Ce 0.193 0.822 0.313
Ce 0.619 0.743 0.019
Si 0.234 0.660 0.916
Si 0.765 0.499 0.707
Si 0.128 0.307 0.616
Si 0.736 0.161 0.915
Si 0.271 0.001 0.709
Si 0.621 0.808 0.619
Si 0.737 0.662 0.414
Si 0.256 0.490 0.206
Si 0.622 0.301 0.116
Si 0.241 0.161 0.415
Si 0.774 0.994 0.209
Si 0.126 0.803 0.118
Cu 0.641 0.528 0.916
Cu 0.225 0.036 0.869
Cu 0.203 0.498 0.461
Cu 0.736 0.037 0.368
S 0.315 0.461 0.561
S 0.440 0.458 0.707
S 0.382 0.591 0.842
S 0.892 0.710 0.916
S 0.460 0.810 0.702
S 0.365 0.144 0.629
S 0.896 0.572 0.775
S 0.333 0.524 0.988
S 0.901 0.355 0.915
S 0.802 0.961 0.565
S 0.947 0.955 0.711
S 0.880 0.090 0.841
S 0.394 0.209 0.911
S 0.956 0.310 0.698
S 0.851 0.641 0.626
S 0.417 0.079 0.774
S 0.807 0.034 0.992
S 0.397 0.852 0.919
S 0.805 0.451 0.060
S 0.931 0.456 0.202
S 0.843 0.610 0.335
S 0.392 0.706 0.422
S 0.967 0.806 0.201
S 0.855 0.135 0.128
S 0.369 0.554 0.277
S 0.835 0.525 0.487
S 0.413 0.352 0.414
S 0.308 0.954 0.062
S 0.451 0.945 0.213
S 0.387 0.085 0.342
S 0.902 0.213 0.409
S 0.450 0.302 0.199
S 0.362 0.638 0.128
S 0.924 0.075 0.273
S 0.301 0.041 0.494
S 0.902 0.852 0.419
F 0.413 0.768 0.585
F 0.929 0.264 0.580
F 0.921 0.759 0.084
F 0.419 0.258 0.081
Ce has 8 S/F at 2.49–3.12 Å; Cu has 4 S at 2.25–2.49 Å; Si has 4 S/F at 1.64–2.19 Å.
Volume 21.31 Å³/atom. Energy +4.7 meV/atom.
By those neighbours, the Ce polyhedra share corners and edges with one another and form sheets; no two Cu share an anion; the Si polyhedra share corners with one another and form isolated groups and chains. All the bonds between cations and anions together form a three-dimensional network.

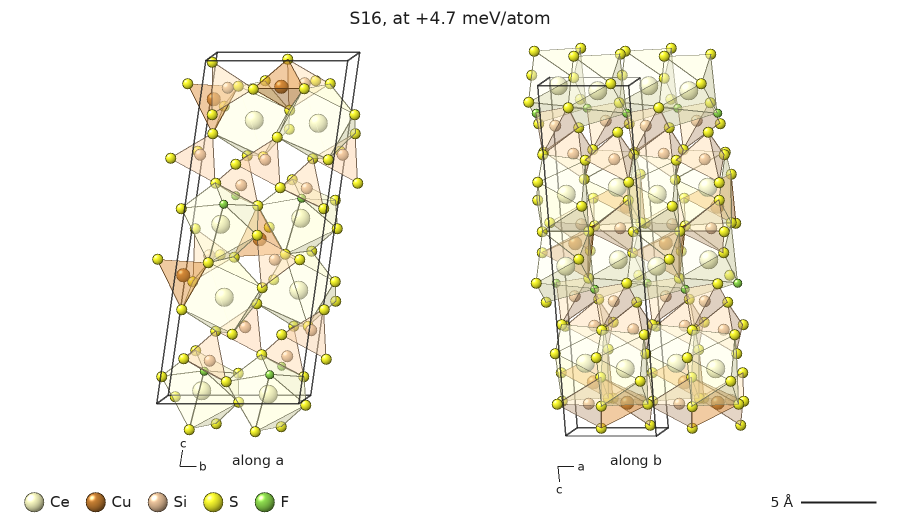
S16, at +4.7 meV/atom, seen along a (left) and along b (right), with its conventional cell outlined. Polyhedra are drawn round Ce, Cu and Si.

S17, with 48 atoms in the cell that was calculated:
P1; a 6.086, b 11.932, c 14.725, α 79.6, β 78.8, γ 80.4
Ce 0.230 0.638 0.560
Ce 0.124 0.058 0.490
Ce 0.895 0.643 0.225
Ce 0.789 0.061 0.161
Ce 0.561 0.648 0.886
Ce 0.451 0.064 0.831
Si 0.967 0.858 0.773
Si 0.697 0.439 0.666
Si 0.492 0.258 0.537
Si 0.632 0.857 0.440
Si 0.363 0.439 0.333
Si 0.163 0.261 0.202
Si 0.299 0.859 0.106
Si 0.027 0.444 0.998
Si 0.828 0.263 0.870
Cu 0.603 0.858 0.685
Cu 0.232 0.762 0.356
Cu 0.898 0.765 0.023
S 0.313 0.147 0.637
S 0.037 0.440 0.638
S 0.916 0.710 0.727
S 0.293 0.858 0.807
S 0.908 0.429 0.872
S 0.300 0.281 0.427
S 0.474 0.576 0.714
S 0.840 0.002 0.683
S 0.402 0.858 0.569
S 0.986 0.151 0.301
S 0.700 0.444 0.305
S 0.587 0.706 0.394
S 0.964 0.846 0.472
S 0.580 0.423 0.539
S 0.972 0.284 0.092
S 0.126 0.571 0.387
S 0.528 0.008 0.355
S 0.069 0.860 0.234
S 0.651 0.153 0.971
S 0.364 0.450 0.969
S 0.255 0.709 0.058
S 0.629 0.850 0.139
S 0.245 0.427 0.205
S 0.641 0.280 0.760
S 0.788 0.575 0.052
S 0.192 0.012 0.023
S 0.739 0.864 0.901
F 0.083 0.194 0.842
F 0.745 0.188 0.507
F 0.418 0.193 0.173
Ce has 8 S/F at 2.50–3.09 Å; Cu has 4 S at 2.25–2.46 Å; Si has 4 S/F at 1.64–2.18 Å.
Volume 21.29 Å³/atom. Energy +4.7 meV/atom.

S29, with 32 atoms in the cell that was calculated:
P21; a 5.605, b 19.621, c 6.432, α 90.0, β 94.7, γ 90.0
Ce 2a 0.360 0.461 0.437
Ce 2a 0.842 0.340 0.940
Si 2a 0.797 0.117 0.874
Si 2a 0.181 0.293 0.501
Si 2a 0.287 0.020 0.004
Cu 2a 0.730 0.191 0.346
S 2a 0.675 0.023 0.016
S 2a 0.812 0.293 0.513
S 2a 0.818 0.453 0.241
S 2a 0.169 0.122 0.975
S 2a 0.283 0.331 0.218
S 2a 0.662 0.206 0.002
S 2a 0.723 0.100 0.553
S 2a 0.790 0.472 0.720
S 2a 0.312 0.357 0.748
F 2a 0.286 0.218 0.532
Ce has 7 S at 2.78–3.19 Å; Cu has 3 S at 2.23–2.30 Å; Si has 4 S/F at 1.58–2.20 Å.
Volume 22.03 Å³/atom. Energy +5.0 meV/atom.
By those neighbours, the Ce polyhedra share corners and edges with one another and form sheets; no two Cu share an anion; the Si polyhedra share corners with one another and form isolated groups and chains. All the bonds between cations and anions together form a three-dimensional network.

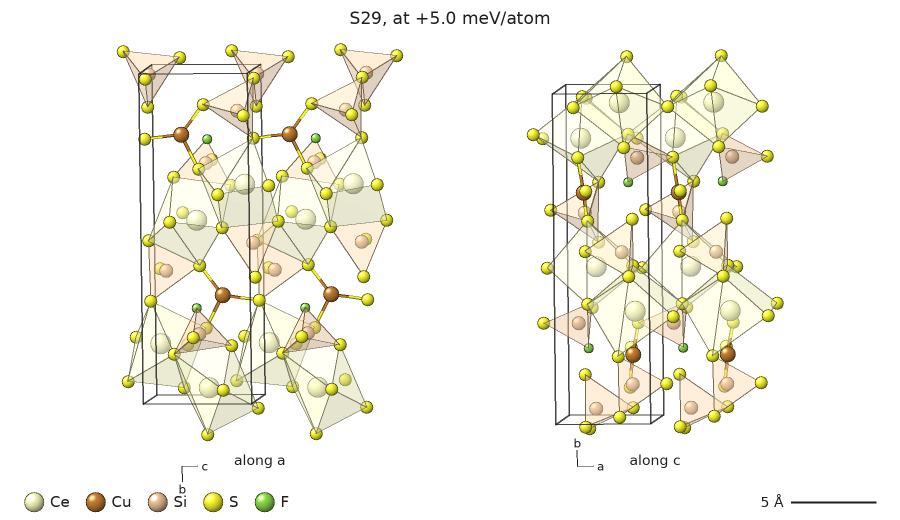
S29, at +5.0 meV/atom, seen along a (left) and along c (right), with its conventional cell outlined. Polyhedra are drawn round Ce and Si.

S56, with 32 atoms in the cell that was calculated:
Pc; a 6.376, b 5.491, c 19.943, α 90.0, β 90.6, γ 90.0
Ce 2a 0.528 0.680 0.961
Ce 2a 0.020 0.179 0.834
Si 2a 0.928 0.194 0.612
Si 2a 0.551 0.814 0.790
Si 2a 0.030 0.715 0.514
Cu 2a 0.407 0.262 0.690
S 2a 0.066 0.325 0.519
S 2a 0.572 0.190 0.791
S 2a 0.761 0.202 0.958
S 2a 0.039 0.829 0.615
S 2a 0.808 0.695 0.849
S 2a 0.605 0.252 0.598
S 2a 0.064 0.338 0.700
S 2a 0.290 0.202 0.955
S 2a 0.272 0.709 0.837
F 2a 0.562 0.707 0.716
Ce has 8 S at 2.80–3.32 Å; Cu has 3 S at 2.24–2.29 Å; Si has 4 S/F at 1.59–2.19 Å.
Volume 21.82 Å³/atom. Energy +6.3 meV/atom.
By those neighbours, the Ce polyhedra share edges with one another and form sheets; no two Cu share an anion; the Si polyhedra share corners with one another and form isolated groups and chains. All the bonds between cations and anions together form a three-dimensional network.

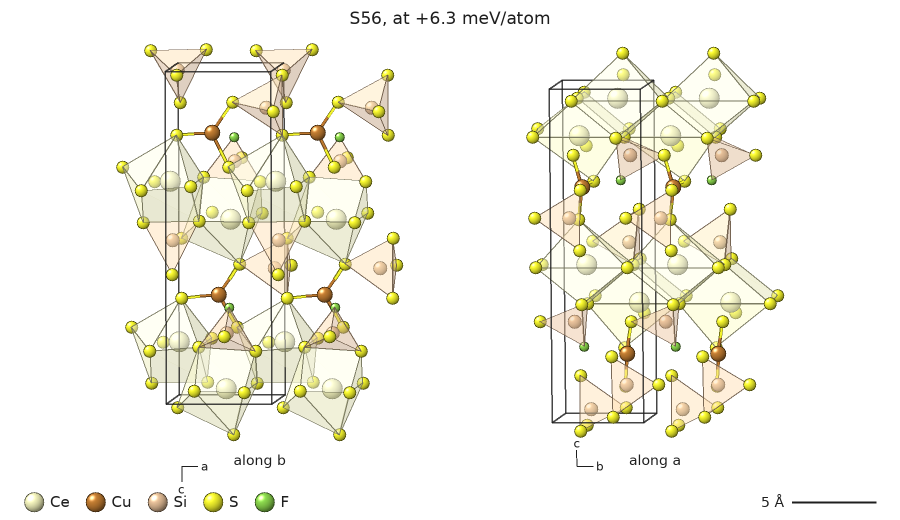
S56, at +6.3 meV/atom, seen along b (left) and along a (right), with its conventional cell outlined. Polyhedra are drawn round Ce and Si.

S58, with 32 atoms in the cell that was calculated:
P1; a 5.496, b 6.374, c 19.949, α 88.7, β 89.8, γ 89.5
Ce 0.793 0.106 0.961
Ce 0.296 0.615 0.835
Ce 0.157 0.115 0.462
Ce 0.656 0.638 0.335
Si 0.280 0.710 0.613
Si 0.660 0.080 0.791
Si 0.761 0.612 0.515
Si 0.666 0.469 0.113
Si 0.291 0.112 0.291
Si 0.186 0.590 0.015
Cu 0.212 0.229 0.691
Cu 0.731 0.940 0.191
S 0.151 0.577 0.520
S 0.284 0.060 0.792
S 0.269 0.336 0.954
S 0.645 0.598 0.616
S 0.764 0.357 0.837
S 0.137 0.573 0.701
S 0.221 0.034 0.599
S 0.271 0.865 0.961
S 0.779 0.821 0.850
S 0.794 0.616 0.019
S 0.668 0.090 0.292
S 0.679 0.357 0.455
S 0.807 0.595 0.200
S 0.189 0.384 0.340
S 0.730 0.148 0.099
S 0.297 0.570 0.116
S 0.678 0.885 0.460
S 0.170 0.848 0.346
F 0.767 0.070 0.717
F 0.187 0.109 0.217
Ce has 8 S at 2.79–3.37 Å; Cu has 3 S at 2.24–2.29 Å; Si has 4 S/F at 1.59–2.19 Å.
Volume 21.83 Å³/atom. Energy +6.4 meV/atom.
By those neighbours, the Ce polyhedra share edges with one another and form sheets; no two Cu share an anion; the Si polyhedra share corners with one another and form isolated groups and chains. All the bonds between cations and anions together form a three-dimensional network.

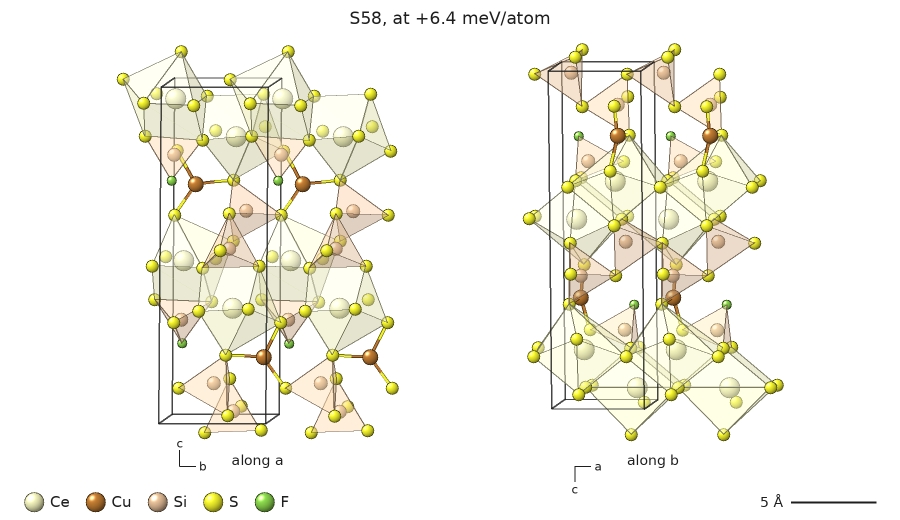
S58, at +6.4 meV/atom, seen along a (left) and along b (right), with its conventional cell outlined. Polyhedra are drawn round Ce and Si.

S103, with 32 atoms in the cell that was calculated:
Cc; a 20.132, b 5.471, c 12.753, α 90.0, β 90.7, γ 90.0
Ce 4a 0.240 0.499 0.442
Ce 4a 0.365 0.987 0.198
Si 4a 0.089 0.405 0.239
Si 4a 0.409 0.374 0.430
Si 4a 0.186 0.924 0.189
Cu 4a 0.012 0.547 0.997
S 4a 0.181 0.534 0.169
S 4a 0.408 0.996 0.421
S 4a 0.241 0.990 0.326
S 4a 0.002 0.549 0.172
S 4a 0.350 0.488 0.301
S 4a 0.103 0.463 0.400
S 4a 0.087 0.040 0.183
S 4a 0.247 0.010 0.061
S 4a 0.364 0.514 0.069
F 4a 0.482 0.484 0.422
Ce has 8 S at 2.80–3.32 Å; Cu has 3 S at 2.22–2.30 Å; Si has 4 S/F at 1.59–2.19 Å.
Volume 21.95 Å³/atom. Energy +8.3 meV/atom.
By those neighbours, the Ce polyhedra share edges with one another and form sheets; no two Cu share an anion; the Si polyhedra share corners with one another and form isolated groups and chains. All the bonds between cations and anions together form a three-dimensional network.

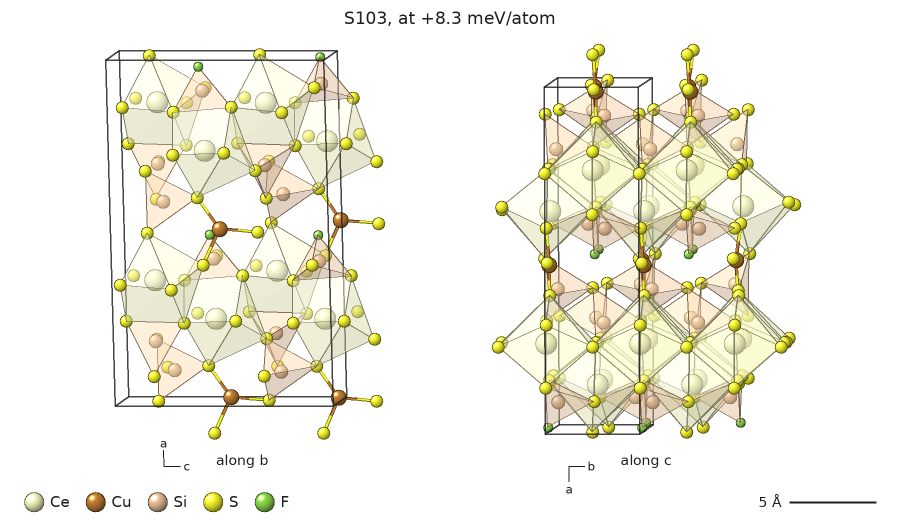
S103, at +8.3 meV/atom, seen along b (left) and along c (right), with its conventional cell outlined. Polyhedra are drawn round Ce and Si.

The lowest state's formation energy from the elements is -1.448 eV per atom. It lies at +82.2 meV/atom against the lowest mixture of the competing phases that were tried. At 0 K in this potential, Ce2CuSi3S9F is unstable against decomposition into Ce3CuSiS7, CeSiF7, SiS2 and Cu2SiS3.
